# Local structure and the atoms' vibrations: SrSn3PbTe9, polymorph F1

The nominal charges in SrSn3PbTe9 are Sr +2, Sn +4, Pb +4 and Te -2.

The phonons here are calculated in the learned interatomic potential that was used for the structure search.

Total scattering and X-ray absorption fine structure see distances between atoms, blurred by vibration. Neighbours tend to move together, so the blur is less than their separate motions would give. For two atoms joined by the unit vector d, the mean square relative displacement is σ² = d·U₁·d + d·U₂·d − 2⟨(d·u₁)(d·u₂)⟩, where U is an atom's own mean square displacement and the last term is summed over all the phonons with their phases.

Polymorph F1's values are those of ordering S7 (P1, 42 atoms) alone. It stands for 100% of the weight at 300 K, which is its own and that of any other orderings that weren't calculated and are assigned to it. It is periodic, so disorder among the sites isn't included.

## Polymorph F1

The phonons are the learned potential's, from a supercell of 1260 atoms and a mesh of 18×6×4 wave vectors. Distances are those of its static structure, with no thermal expansion.

### Near contacts

Each row is a set of contacts that symmetry makes equal, in the first shell of its two elements. Two elements are listed if their shortest distance is within 1.25 times the larger of their nearest-neighbour distances. A shell ends at the widest gap in their distances that begins within 1.35 times the shortest. σ² is in Å². The last column is the share of the two atoms' separate motion at 300 K that their moving together removes.

| Pair | Length (Å) | In the primitive cell | σ² at 20 K | σ² at 100 K | σ² at 200 K | σ² at 300 K | σ² at 450 K | σ² at 600 K | Correlation |
| --- | --- | --- | --- | --- | --- | --- | --- | --- | --- |
| Sr–Te | 3.239 | 1 | 0.0025 | 0.0035 | 0.0059 | 0.0086 | 0.0126 | 0.0167 | 63% |
| Sr–Te | 3.246 | 1 | 0.0025 | 0.0035 | 0.0060 | 0.0087 | 0.0128 | 0.0170 | 62% |
| Sr–Te | 3.252 | 1 | 0.0025 | 0.0036 | 0.0061 | 0.0088 | 0.0131 | 0.0173 | 67% |
| Sr–Te | 3.254 | 1 | 0.0025 | 0.0037 | 0.0062 | 0.0090 | 0.0133 | 0.0177 | 63% |
| Sr–Te | 3.257 | 1 | 0.0025 | 0.0037 | 0.0063 | 0.0091 | 0.0134 | 0.0178 | 67% |
| Sr–Te | 3.257 | 1 | 0.0025 | 0.0036 | 0.0061 | 0.0089 | 0.0131 | 0.0174 | 66% |
| Sr–Te | 3.260 | 1 | 0.0025 | 0.0037 | 0.0063 | 0.0092 | 0.0135 | 0.0179 | 66% |
| Sr–Te | 3.273 | 1 | 0.0026 | 0.0038 | 0.0065 | 0.0095 | 0.0140 | 0.0185 | 62% |
| Sr–Te | 3.280 | 1 | 0.0026 | 0.0039 | 0.0067 | 0.0098 | 0.0145 | 0.0192 | 66% |
| Sr–Te | 3.292 | 1 | 0.0027 | 0.0040 | 0.0069 | 0.0101 | 0.0149 | 0.0198 | 60% |
| Sr–Te | 3.293 | 1 | 0.0027 | 0.0040 | 0.0069 | 0.0101 | 0.0149 | 0.0198 | 64% |
| Sr–Te | 3.295 | 1 | 0.0027 | 0.0040 | 0.0069 | 0.0101 | 0.0149 | 0.0198 | 60% |
| Sr–Te | 3.390 | 1 | 0.0031 | 0.0052 | 0.0093 | 0.0137 | 0.0203 | 0.0269 | 54% |
| Sr–Te | 3.393 | 1 | 0.0031 | 0.0053 | 0.0094 | 0.0138 | 0.0205 | 0.0272 | 53% |
| Sr–Te | 3.410 | 1 | 0.0032 | 0.0056 | 0.0101 | 0.0149 | 0.0221 | 0.0293 | 49% |
| Sr–Te | 3.455 | 1 | 0.0033 | 0.0059 | 0.0106 | 0.0156 | 0.0232 | 0.0308 | 49% |
| Sr–Te | 3.461 | 1 | 0.0033 | 0.0061 | 0.0112 | 0.0165 | 0.0245 | 0.0325 | 46% |
| Sr–Te | 3.466 | 1 | 0.0033 | 0.0060 | 0.0109 | 0.0160 | 0.0238 | 0.0316 | 48% |
| Sr–Te | 3.468 | 1 | 0.0034 | 0.0063 | 0.0114 | 0.0168 | 0.0250 | 0.0333 | 47% |
| Sr–Te | 3.510 | 1 | 0.0036 | 0.0069 | 0.0127 | 0.0188 | 0.0279 | 0.0371 | 39% |
| Sr–Te | 3.510 | 1 | 0.0036 | 0.0070 | 0.0129 | 0.0190 | 0.0282 | 0.0375 | 42% |
| Sr–Te | 3.513 | 1 | 0.0036 | 0.0069 | 0.0127 | 0.0187 | 0.0279 | 0.0371 | 42% |
| Sr–Te | 3.525 | 1 | 0.0037 | 0.0073 | 0.0135 | 0.0200 | 0.0298 | 0.0396 | 37% |
| Sr–Te | 3.545 | 1 | 0.0036 | 0.0068 | 0.0125 | 0.0185 | 0.0275 | 0.0366 | 39% |
| Sr–Te | 3.573 | 1 | 0.0037 | 0.0072 | 0.0133 | 0.0196 | 0.0291 | 0.0387 | 32% |
| Sr–Te | 3.672 | 1 | 0.0042 | 0.0088 | 0.0165 | 0.0244 | 0.0364 | 0.0484 | 22% |
| Sr–Te | 3.696 | 1 | 0.0041 | 0.0084 | 0.0157 | 0.0232 | 0.0346 | 0.0460 | 24% |
| Sn–Te | 2.884 | 1 | 0.0020 | 0.0027 | 0.0045 | 0.0065 | 0.0096 | 0.0127 | 79% |
| Sn–Te | 2.898 | 1 | 0.0021 | 0.0029 | 0.0048 | 0.0069 | 0.0102 | 0.0135 | 78% |
| Sn–Te | 2.901 | 1 | 0.0021 | 0.0029 | 0.0048 | 0.0070 | 0.0103 | 0.0137 | 78% |
| Sn–Te | 2.993 | 1 | 0.0026 | 0.0042 | 0.0075 | 0.0110 | 0.0163 | 0.0217 | 69% |
| Sn–Te | 3.000 | 1 | 0.0026 | 0.0044 | 0.0080 | 0.0117 | 0.0173 | 0.0230 | 69% |
| Sn–Te | 3.049 | 1 | 0.0028 | 0.0048 | 0.0087 | 0.0127 | 0.0189 | 0.0251 | 60% |
| Sn–Te | 3.070 | 1 | 0.0032 | 0.0061 | 0.0112 | 0.0166 | 0.0247 | 0.0328 | 47% |
| Sn–Te | 3.082 | 1 | 0.0032 | 0.0062 | 0.0115 | 0.0170 | 0.0254 | 0.0337 | 46% |
| Sn–Te | 3.090 | 1 | 0.0031 | 0.0059 | 0.0108 | 0.0160 | 0.0238 | 0.0316 | 48% |
| Sn–Te | 3.090 | 1 | 0.0032 | 0.0062 | 0.0115 | 0.0170 | 0.0252 | 0.0336 | 45% |
| Sn–Te | 3.099 | 1 | 0.0034 | 0.0069 | 0.0129 | 0.0191 | 0.0284 | 0.0378 | 48% |
| Sn–Te | 3.103 | 1 | 0.0032 | 0.0059 | 0.0109 | 0.0161 | 0.0239 | 0.0318 | 52% |
| Sn–Te | 3.104 | 1 | 0.0032 | 0.0062 | 0.0114 | 0.0168 | 0.0251 | 0.0333 | 46% |
| Sn–Te | 3.104 | 1 | 0.0035 | 0.0072 | 0.0134 | 0.0198 | 0.0295 | 0.0393 | 45% |
| Sn–Te | 3.112 | 1 | 0.0034 | 0.0069 | 0.0129 | 0.0191 | 0.0285 | 0.0379 | 44% |
| Sn–Te | 3.117 | 1 | 0.0036 | 0.0076 | 0.0143 | 0.0212 | 0.0317 | 0.0421 | 44% |
| Sn–Te | 3.120 | 1 | 0.0037 | 0.0078 | 0.0147 | 0.0217 | 0.0324 | 0.0431 | 38% |
| Sn–Te | 3.125 | 1 | 0.0035 | 0.0073 | 0.0137 | 0.0202 | 0.0302 | 0.0401 | 42% |
| Sn–Te | 3.129 | 1 | 0.0033 | 0.0065 | 0.0121 | 0.0179 | 0.0266 | 0.0354 | 47% |
| Sn–Te | 3.131 | 1 | 0.0033 | 0.0065 | 0.0120 | 0.0177 | 0.0263 | 0.0350 | 46% |
| Sn–Te | 3.139 | 1 | 0.0036 | 0.0074 | 0.0139 | 0.0206 | 0.0307 | 0.0408 | 43% |
| Sn–Te | 3.140 | 1 | 0.0034 | 0.0067 | 0.0125 | 0.0185 | 0.0276 | 0.0368 | 44% |
| Sn–Te | 3.143 | 1 | 0.0034 | 0.0068 | 0.0126 | 0.0186 | 0.0278 | 0.0369 | 45% |
| Sn–Te | 3.143 | 1 | 0.0037 | 0.0079 | 0.0148 | 0.0219 | 0.0327 | 0.0435 | 36% |
| Sn–Te | 3.147 | 1 | 0.0037 | 0.0078 | 0.0147 | 0.0218 | 0.0326 | 0.0434 | 36% |
| Sn–Te | 3.150 | 1 | 0.0037 | 0.0078 | 0.0147 | 0.0217 | 0.0324 | 0.0432 | 42% |
| Sn–Te | 3.151 | 1 | 0.0033 | 0.0065 | 0.0121 | 0.0179 | 0.0267 | 0.0355 | 42% |
| Sn–Te | 3.151 | 1 | 0.0037 | 0.0080 | 0.0150 | 0.0222 | 0.0331 | 0.0441 | 41% |
| Sn–Te | 3.152 | 1 | 0.0037 | 0.0077 | 0.0144 | 0.0214 | 0.0319 | 0.0424 | 39% |
| Sn–Te | 3.161 | 1 | 0.0038 | 0.0081 | 0.0152 | 0.0226 | 0.0337 | 0.0449 | 40% |
| Sn–Te | 3.167 | 1 | 0.0045 | 0.0116 | 0.0223 | 0.0332 | 0.0495 | 0.0660 | 38% |
| Sn–Te | 3.175 | 1 | 0.0035 | 0.0070 | 0.0131 | 0.0194 | 0.0289 | 0.0384 | 38% |
| Sn–Te | 3.176 | 1 | 0.0037 | 0.0080 | 0.0151 | 0.0224 | 0.0334 | 0.0444 | 39% |
| Sn–Te | 3.177 | 1 | 0.0038 | 0.0082 | 0.0155 | 0.0230 | 0.0343 | 0.0456 | 33% |
| Sn–Te | 3.179 | 1 | 0.0037 | 0.0080 | 0.0151 | 0.0224 | 0.0333 | 0.0444 | 37% |
| Sn–Te | 3.179 | 1 | 0.0038 | 0.0084 | 0.0158 | 0.0234 | 0.0349 | 0.0465 | 38% |
| Sn–Te | 3.185 | 1 | 0.0038 | 0.0081 | 0.0152 | 0.0225 | 0.0335 | 0.0446 | 36% |
| Sn–Te | 3.186 | 1 | 0.0038 | 0.0082 | 0.0155 | 0.0230 | 0.0343 | 0.0456 | 33% |
| Sn–Te | 3.194 | 1 | 0.0039 | 0.0087 | 0.0163 | 0.0242 | 0.0362 | 0.0482 | 31% |
| Sn–Te | 3.202 | 1 | 0.0038 | 0.0082 | 0.0154 | 0.0228 | 0.0340 | 0.0453 | 33% |
| Sn–Te | 3.231 | 1 | 0.0039 | 0.0087 | 0.0164 | 0.0244 | 0.0364 | 0.0485 | 35% |
| Sn–Te | 3.231 | 1 | 0.0037 | 0.0080 | 0.0151 | 0.0224 | 0.0334 | 0.0444 | 35% |
| Sn–Te | 3.236 | 1 | 0.0037 | 0.0077 | 0.0144 | 0.0214 | 0.0319 | 0.0424 | 31% |
| Sn–Te | 3.237 | 1 | 0.0036 | 0.0075 | 0.0141 | 0.0209 | 0.0311 | 0.0414 | 38% |
| Sn–Te | 3.240 | 1 | 0.0037 | 0.0078 | 0.0146 | 0.0216 | 0.0322 | 0.0429 | 30% |
| Sn–Te | 3.240 | 1 | 0.0038 | 0.0083 | 0.0157 | 0.0232 | 0.0347 | 0.0461 | 34% |
| Sn–Te | 3.246 | 1 | 0.0038 | 0.0084 | 0.0158 | 0.0234 | 0.0350 | 0.0465 | 28% |
| Sn–Te | 3.256 | 1 | 0.0031 | 0.0060 | 0.0111 | 0.0164 | 0.0244 | 0.0324 | 46% |
| Sn–Te | 3.274 | 1 | 0.0032 | 0.0063 | 0.0116 | 0.0172 | 0.0256 | 0.0340 | 44% |
| Sn–Te | 3.279 | 1 | 0.0031 | 0.0061 | 0.0112 | 0.0166 | 0.0246 | 0.0328 | 45% |
| Sn–Te | 3.310 | 1 | 0.0035 | 0.0072 | 0.0135 | 0.0200 | 0.0297 | 0.0396 | 39% |
| Sn–Te | 3.312 | 1 | 0.0037 | 0.0082 | 0.0155 | 0.0230 | 0.0344 | 0.0457 | 43% |
| Sn–Te | 3.317 | 1 | 0.0036 | 0.0080 | 0.0151 | 0.0223 | 0.0333 | 0.0443 | 42% |
| Sn–Te | 3.431 | 1 | 0.0064 | 0.0197 | 0.0385 | 0.0574 | 0.0859 | 0.1145 | 7% |
| Te–Te | 2.813 | 1 | 0.0017 | 0.0023 | 0.0037 | 0.0052 | 0.0077 | 0.0101 | 82% |
| Te–Te | 2.828 | 1 | 0.0018 | 0.0024 | 0.0039 | 0.0056 | 0.0082 | 0.0108 | 81% |
| Te–Te | 2.831 | 1 | 0.0018 | 0.0024 | 0.0040 | 0.0057 | 0.0084 | 0.0111 | 81% |
| Te–Te | 2.903 | 1 | 0.0022 | 0.0034 | 0.0059 | 0.0086 | 0.0127 | 0.0168 | 72% |
| Te–Te | 2.907 | 1 | 0.0023 | 0.0035 | 0.0060 | 0.0088 | 0.0130 | 0.0172 | 75% |
| Te–Te | 2.907 | 1 | 0.0023 | 0.0036 | 0.0062 | 0.0091 | 0.0134 | 0.0178 | 71% |
| Te–Te | 2.910 | 1 | 0.0023 | 0.0037 | 0.0064 | 0.0094 | 0.0139 | 0.0185 | 75% |
| Te–Te | 2.930 | 1 | 0.0025 | 0.0040 | 0.0071 | 0.0104 | 0.0154 | 0.0204 | 74% |
| Te–Te | 2.935 | 1 | 0.0025 | 0.0043 | 0.0076 | 0.0112 | 0.0166 | 0.0220 | 72% |
| Te–Te | 2.938 | 1 | 0.0025 | 0.0043 | 0.0076 | 0.0112 | 0.0166 | 0.0221 | 67% |
| Te–Te | 2.955 | 1 | 0.0027 | 0.0048 | 0.0088 | 0.0129 | 0.0192 | 0.0255 | 65% |
| Te–Te | 3.192 | 1 | 0.0034 | 0.0072 | 0.0135 | 0.0200 | 0.0299 | 0.0398 | 37% |
| Te–Te | 3.207 | 1 | 0.0033 | 0.0067 | 0.0125 | 0.0185 | 0.0275 | 0.0366 | 36% |
| Te–Te | 3.210 | 1 | 0.0033 | 0.0070 | 0.0130 | 0.0192 | 0.0287 | 0.0382 | 47% |
| Te–Te | 3.211 | 1 | 0.0037 | 0.0085 | 0.0160 | 0.0238 | 0.0355 | 0.0472 | 31% |
| Te–Te | 3.220 | 1 | 0.0034 | 0.0071 | 0.0132 | 0.0196 | 0.0292 | 0.0389 | 43% |
| Te–Te | 3.221 | 1 | 0.0033 | 0.0067 | 0.0126 | 0.0186 | 0.0277 | 0.0368 | 44% |
| Te–Te | 3.223 | 1 | 0.0033 | 0.0067 | 0.0126 | 0.0186 | 0.0277 | 0.0369 | 37% |
| Te–Te | 3.230 | 1 | 0.0031 | 0.0063 | 0.0116 | 0.0172 | 0.0256 | 0.0340 | 45% |
| Te–Te | 3.243 | 1 | 0.0032 | 0.0064 | 0.0120 | 0.0177 | 0.0264 | 0.0351 | 44% |
| Te–Te | 3.246 | 1 | 0.0036 | 0.0082 | 0.0155 | 0.0230 | 0.0344 | 0.0458 | 39% |
| Te–Te | 3.307 | 1 | 0.0032 | 0.0066 | 0.0122 | 0.0181 | 0.0269 | 0.0358 | 41% |
| Te–Te | 3.329 | 1 | 0.0033 | 0.0071 | 0.0133 | 0.0196 | 0.0293 | 0.0390 | 41% |
| Te–Te | 3.331 | 1 | 0.0033 | 0.0071 | 0.0132 | 0.0195 | 0.0291 | 0.0388 | 42% |
| Te–Te | 3.335 | 1 | 0.0033 | 0.0070 | 0.0130 | 0.0192 | 0.0287 | 0.0382 | 33% |
| Te–Te | 3.354 | 1 | 0.0033 | 0.0071 | 0.0134 | 0.0198 | 0.0295 | 0.0393 | 31% |
| Te–Te | 3.362 | 1 | 0.0031 | 0.0061 | 0.0113 | 0.0167 | 0.0249 | 0.0331 | 43% |
| Te–Te | 3.366 | 1 | 0.0030 | 0.0060 | 0.0112 | 0.0165 | 0.0245 | 0.0326 | 35% |
| Te–Te | 3.368 | 1 | 0.0031 | 0.0062 | 0.0115 | 0.0169 | 0.0252 | 0.0335 | 44% |
| Te–Te | 3.383 | 1 | 0.0031 | 0.0063 | 0.0116 | 0.0172 | 0.0256 | 0.0340 | 35% |
| Te–Pb | 3.064 | 1 | 0.0023 | 0.0041 | 0.0075 | 0.0110 | 0.0164 | 0.0218 | 70% |
| Te–Pb | 3.075 | 1 | 0.0024 | 0.0045 | 0.0082 | 0.0121 | 0.0180 | 0.0240 | 71% |
| Te–Pb | 3.075 | 1 | 0.0023 | 0.0043 | 0.0078 | 0.0116 | 0.0172 | 0.0229 | 70% |
| Te–Pb | 3.085 | 1 | 0.0024 | 0.0047 | 0.0087 | 0.0129 | 0.0191 | 0.0255 | 71% |
| Te–Pb | 3.167 | 1 | 0.0026 | 0.0052 | 0.0096 | 0.0142 | 0.0211 | 0.0281 | 56% |
| Te–Pb | 3.198 | 1 | 0.0029 | 0.0063 | 0.0119 | 0.0176 | 0.0262 | 0.0349 | 49% |
| Te–Pb | 3.202 | 1 | 0.0029 | 0.0064 | 0.0120 | 0.0178 | 0.0266 | 0.0354 | 46% |
| Te–Pb | 3.216 | 1 | 0.0030 | 0.0064 | 0.0121 | 0.0179 | 0.0267 | 0.0356 | 47% |
| Te–Pb | 3.236 | 1 | 0.0030 | 0.0068 | 0.0128 | 0.0190 | 0.0283 | 0.0377 | 42% |
| Te–Pb | 3.259 | 1 | 0.0028 | 0.0060 | 0.0112 | 0.0166 | 0.0248 | 0.0330 | 47% |
| Te–Pb | 3.269 | 1 | 0.0038 | 0.0106 | 0.0205 | 0.0305 | 0.0456 | 0.0607 | 57% |
| Te–Pb | 3.272 | 1 | 0.0036 | 0.0100 | 0.0192 | 0.0287 | 0.0428 | 0.0570 | 57% |
| Te–Pb | 3.407 | 1 | 0.0033 | 0.0083 | 0.0159 | 0.0237 | 0.0354 | 0.0471 | 45% |
| Te–Pb | 3.420 | 1 | 0.0033 | 0.0083 | 0.0159 | 0.0236 | 0.0353 | 0.0470 | 43% |
| Te–Pb | 3.423 | 1 | 0.0034 | 0.0086 | 0.0164 | 0.0244 | 0.0364 | 0.0485 | 40% |
| Te–Pb | 3.433 | 1 | 0.0034 | 0.0084 | 0.0161 | 0.0239 | 0.0358 | 0.0476 | 38% |
| Te–Pb | 3.616 | 1 | 0.0051 | 0.0165 | 0.0322 | 0.0481 | 0.0720 | 0.0959 | 22% |
| Te–Pb | 3.639 | 1 | 0.0080 | 0.0298 | 0.0589 | 0.0881 | 0.1321 | 0.1760 | −14% |
| Te–Pb | 3.641 | 1 | 0.0052 | 0.0171 | 0.0334 | 0.0498 | 0.0746 | 0.0994 | 22% |
| Te–Pb | 3.677 | 1 | 0.0076 | 0.0281 | 0.0555 | 0.0830 | 0.1244 | 0.1657 | −13% |
| Te–Pb | 3.683 | 1 | 0.0045 | 0.0137 | 0.0267 | 0.0398 | 0.0596 | 0.0794 | 24% |
| Te–Pb | 3.694 | 1 | 0.0047 | 0.0148 | 0.0288 | 0.0430 | 0.0643 | 0.0857 | 24% |
| Te–Pb | 3.938 | 1 | 0.0047 | 0.0145 | 0.0283 | 0.0422 | 0.0632 | 0.0842 | 18% |
| Te–Pb | 3.967 | 1 | 0.0049 | 0.0153 | 0.0299 | 0.0446 | 0.0668 | 0.0890 | 17% |

Where a shell is narrow, a measurement sees its thermal σ² and the static variance of its lengths added together. By kind, and split at any gap of over 0.2 Å, these are:

| Pair | Contacts in the primitive cell | Mean length (Å) | Static variance (Å²) | Thermal σ² at 20 K (Å²) | At 300 K | Range of lengths (Å) | Range of σ² at 300 K |
| --- | --- | --- | --- | --- | --- | --- | --- |
| Sr–Te | 27 | 3.399 | 0.0185 | 0.0031 | 0.0141 | 3.239 to 3.696 | 0.0086 to 0.0244 |
| Sn–Te | 54 | 3.154 | 0.0102 | 0.0035 | 0.0201 | 2.884 to 3.431 | 0.0065 to 0.0574 |
| Te–Te from 2.81 Å | 11 | 2.896 | 0.0022 | 0.0022 | 0.0089 | 2.813 to 2.955 | 0.0052 to 0.0129 |
| Te–Te from 3.19 Å | 19 | 3.281 | 0.0045 | 0.0033 | 0.0189 | 3.192 to 3.383 | 0.0165 to 0.0238 |
| Te–Pb from 3.06 Å | 22 | 3.352 | 0.0468 | 0.0038 | 0.0299 | 3.064 to 3.694 | 0.0110 to 0.0881 |
| Te–Pb from 3.94 Å | 2 | 3.953 | 0.0002 | 0.0048 | 0.0434 | 3.938 to 3.967 | 0.0422 to 0.0446 |

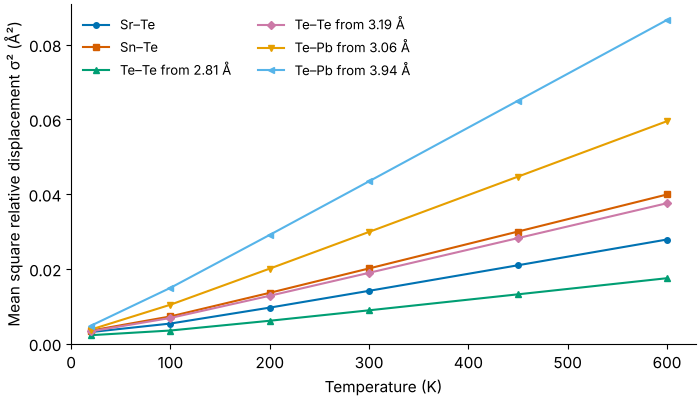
The mean σ² of each kind of near contact in F1. A stiff bond has a small value that rises slowly.

### Pair distribution

Every pair within 13.5 Å adds a Gaussian of variance σ² at its distance. With ρᵢⱼ(r) the pairs of two elements per Å and per atom, each counted from both of its atoms, ρ the atoms per Å³ and w an element's weight, G(r) = Σ wᵢ·wⱼ·ρᵢⱼ(r)/(⟨w⟩²·r) − 4πr·ρ. Here ρ = 1/31.777. For X-rays w is taken as the atomic number, and for neutrons it is the natural element's scattering length in pymatgen's table. At 300 K, in 1/Å²:

| r (Å) | X-rays | neutrons |
| --- | --- | --- |
| 1.20 | −0.47 | −0.47 |
| 1.30 | −0.51 | −0.51 |
| 1.40 | −0.55 | −0.55 |
| 1.50 | −0.59 | −0.59 |
| 1.60 | −0.63 | −0.63 |
| 1.70 | −0.67 | −0.67 |
| 1.80 | −0.71 | −0.71 |
| 1.90 | −0.75 | −0.75 |
| 2.00 | −0.79 | −0.79 |
| 2.10 | −0.83 | −0.83 |
| 2.20 | −0.87 | −0.87 |
| 2.30 | −0.91 | −0.91 |
| 2.40 | −0.95 | −0.95 |
| 2.50 | −0.99 | −0.99 |
| 2.60 | −1.02 | −1.02 |
| 2.70 | −0.91 | −0.93 |
| 2.80 | −0.32 | −0.38 |
| 2.90 | 0.40 | 0.31 |
| 3.00 | 1.05 | 0.95 |
| 3.10 | 1.82 | 1.76 |
| 3.20 | 2.30 | 2.37 |
| 3.30 | 1.88 | 2.04 |
| 3.40 | 0.82 | 0.96 |
| 3.50 | −0.09 | 0.03 |
| 3.60 | −0.65 | −0.56 |
| 3.70 | −0.93 | −0.90 |
| 3.80 | −1.02 | −1.03 |
| 3.90 | −0.95 | −0.99 |
| 4.00 | −0.68 | −0.76 |
| 4.10 | −0.18 | −0.30 |
| 4.20 | 0.61 | 0.47 |
| 4.30 | 1.71 | 1.58 |
| 4.40 | 2.68 | 2.57 |
| 4.50 | 2.69 | 2.62 |
| 4.60 | 1.58 | 1.56 |
| 4.70 | 0.18 | 0.21 |
| 4.80 | −0.81 | −0.73 |
| 4.90 | −1.28 | −1.20 |
| 5.00 | −1.42 | −1.38 |
| 5.10 | −1.31 | −1.31 |
| 5.20 | −0.96 | −1.00 |
| 5.30 | −0.48 | −0.52 |
| 5.40 | −0.06 | −0.08 |
| 5.50 | 0.05 | 0.10 |
| 5.60 | −0.18 | −0.06 |
| 5.70 | −0.59 | −0.44 |
| 5.80 | −0.93 | −0.80 |
| 5.90 | −1.04 | −0.97 |
| 6.00 | −0.85 | −0.86 |
| 6.10 | −0.43 | −0.48 |
| 6.20 | 0.01 | −0.02 |
| 6.30 | 0.14 | 0.14 |
| 6.40 | −0.23 | −0.23 |
| 6.50 | −0.73 | −0.75 |
| 6.60 | −0.81 | −0.86 |
| 6.70 | −0.41 | −0.49 |
| 6.80 | 0.33 | 0.24 |
| 6.90 | 1.29 | 1.22 |
| 7.00 | 2.13 | 2.10 |
| 7.10 | 2.25 | 2.28 |
| 7.20 | 1.49 | 1.55 |
| 7.30 | 0.51 | 0.55 |
| 7.40 | 0.09 | 0.08 |
| 7.50 | 0.44 | 0.39 |
| 7.60 | 1.17 | 1.07 |
| 7.70 | 1.66 | 1.54 |
| 7.80 | 1.51 | 1.41 |
| 7.90 | 0.83 | 0.79 |
| 8.00 | 0.00 | 0.00 |

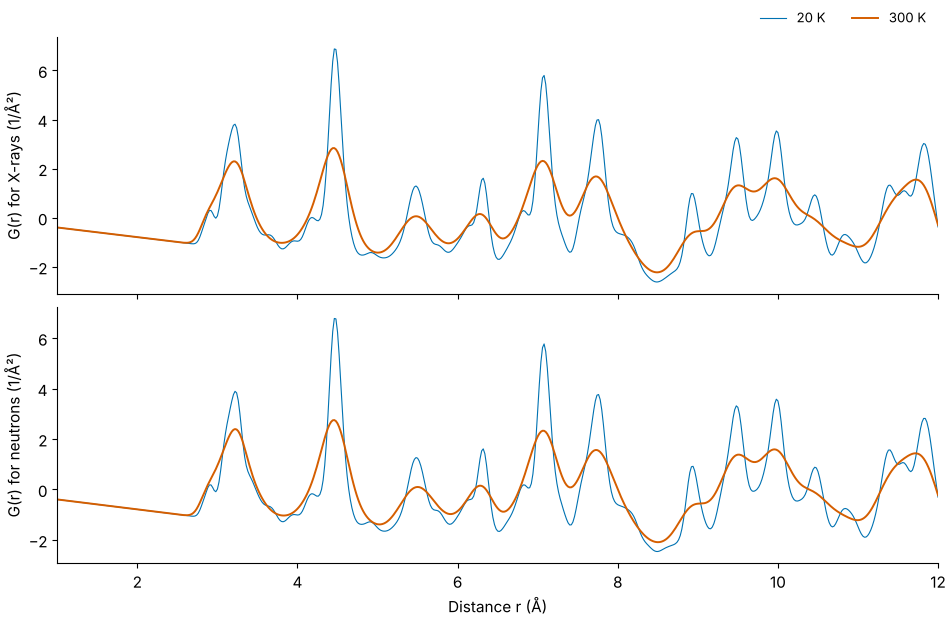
The reduced pair distribution function of F1 at 20 and 300 K, weighted for X-rays and for neutrons. The peaks' widths come from harmonic vibration alone, with no instrument's blur.

### Kinetic energies and isotopes

An atom's kinetic energy K is half of its share of every mode's energy, and its mean force constant is its mass times its mean square angular frequency. K exceeds the classical 3kT/2 by an amount that, when hot, goes as the force constant over the mass, so among one element's sites the stiffest draws the heavy isotopes most. Modes too soft to count elsewhere are given their classical energy here. For a nominal isotope one unit heavier than the element's mean mass m, whether or not it has one, ln β = (K/kT − 3/2)/(m + 1), to first order in the mass. For the first site below at 300 K that is (39.798/25.852 − 1.5)/(87.62 + 1) = 0.45×10⁻³. Between two phases at equilibrium the difference of their 1000 ln β is the vibrational part of the fractionation, per thousand. In the heaviest elements the nucleus's size matters more.

| Element | Atoms | Nearest neighbour (Å) | K at 20 K (meV) | K at 300 K | K at 600 K | Force constant (N/m) | 1000 ln β at 300 K | At 600 K |
| --- | --- | --- | --- | --- | --- | --- | --- | --- |
| Sr | 1 | 3.246 | 10.432 | 39.798 | 78.068 | 71 | 0.45 | 0.11 |
| Sr | 1 | 3.254 | 10.384 | 39.791 | 78.065 | 71 | 0.44 | 0.11 |
| Sr | 1 | 3.239 | 10.475 | 39.804 | 78.072 | 72 | 0.45 | 0.11 |
| Sn | 1 | 2.901 | 7.463 | 39.326 | 77.831 | 52 | 0.18 | 0.04 |
| Sn | 1 | 3.103 | 7.075 | 39.241 | 77.788 | 44 | 0.15 | 0.04 |
| Sn | 1 | 3.070 | 6.748 | 39.201 | 77.768 | 40 | 0.14 | 0.03 |
| Sn | 1 | 2.884 | 7.522 | 39.338 | 77.837 | 53 | 0.18 | 0.05 |
| Sn | 1 | 3.082 | 6.907 | 39.220 | 77.778 | 42 | 0.14 | 0.04 |
| Sn | 1 | 2.898 | 7.460 | 39.327 | 77.832 | 52 | 0.18 | 0.04 |
| Sn | 1 | 3.049 | 7.251 | 39.268 | 77.802 | 46 | 0.16 | 0.04 |
| Sn | 1 | 3.090 | 6.897 | 39.219 | 77.777 | 42 | 0.14 | 0.04 |
| Sn | 1 | 2.993 | 6.708 | 39.219 | 77.777 | 42 | 0.14 | 0.04 |
| Te | 1 | 3.117 | 7.583 | 39.294 | 77.814 | 52 | 0.16 | 0.04 |
| Te | 1 | 2.901 | 8.769 | 39.503 | 77.920 | 74 | 0.22 | 0.05 |
| Te | 1 | 2.828 | 9.497 | 39.658 | 77.998 | 90 | 0.26 | 0.07 |
| Te | 1 | 3.082 | 7.692 | 39.309 | 77.822 | 54 | 0.16 | 0.04 |
| Te | 1 | 2.930 | 7.726 | 39.342 | 77.839 | 57 | 0.17 | 0.04 |
| Te | 1 | 2.831 | 8.636 | 39.512 | 77.925 | 75 | 0.22 | 0.06 |
| Te | 1 | 3.099 | 7.356 | 39.262 | 77.799 | 49 | 0.15 | 0.04 |
| Te | 1 | 2.903 | 8.464 | 39.455 | 77.896 | 69 | 0.20 | 0.05 |
| Te | 1 | 2.930 | 7.618 | 39.312 | 77.824 | 54 | 0.16 | 0.04 |
| Te | 1 | 3.090 | 7.559 | 39.291 | 77.813 | 52 | 0.15 | 0.04 |
| Te | 1 | 2.884 | 8.811 | 39.508 | 77.922 | 74 | 0.22 | 0.06 |
| Te | 1 | 2.831 | 9.475 | 39.653 | 77.996 | 89 | 0.26 | 0.07 |
| Te | 1 | 3.049 | 7.847 | 39.334 | 77.835 | 56 | 0.17 | 0.04 |
| Te | 1 | 2.935 | 7.878 | 39.351 | 77.843 | 58 | 0.17 | 0.04 |
| Te | 1 | 2.813 | 9.356 | 39.644 | 77.991 | 88 | 0.26 | 0.07 |
| Te | 1 | 3.104 | 7.309 | 39.255 | 77.795 | 48 | 0.14 | 0.04 |
| Te | 1 | 2.907 | 7.710 | 39.326 | 77.831 | 56 | 0.16 | 0.04 |
| Te | 1 | 2.938 | 7.571 | 39.304 | 77.820 | 53 | 0.16 | 0.04 |
| Te | 1 | 3.104 | 7.590 | 39.294 | 77.815 | 52 | 0.16 | 0.04 |
| Te | 1 | 2.898 | 8.761 | 39.503 | 77.920 | 74 | 0.22 | 0.05 |
| Te | 1 | 2.813 | 9.450 | 39.652 | 77.995 | 89 | 0.26 | 0.07 |
| Te | 1 | 3.070 | 7.708 | 39.311 | 77.823 | 54 | 0.16 | 0.04 |
| Te | 1 | 2.955 | 7.820 | 39.342 | 77.839 | 57 | 0.17 | 0.04 |
| Te | 1 | 2.828 | 8.650 | 39.514 | 77.926 | 75 | 0.22 | 0.06 |
| Te | 1 | 3.152 | 7.434 | 39.268 | 77.802 | 50 | 0.15 | 0.04 |
| Te | 1 | 2.910 | 7.813 | 39.341 | 77.838 | 57 | 0.17 | 0.04 |
| Te | 1 | 2.935 | 8.050 | 39.383 | 77.860 | 61 | 0.18 | 0.05 |
| Pb | 1 | 3.064 | 4.990 | 39.009 | 77.672 | 38 | 0.04 | 0.01 |
| Pb | 1 | 3.167 | 5.381 | 39.035 | 77.685 | 42 | 0.05 | 0.01 |
| Pb | 1 | 3.075 | 4.982 | 39.009 | 77.672 | 38 | 0.04 | 0.01 |

## Limits

As a test, six supercells were drawn from the harmonic phonons' own distribution of displacements, with zero-point motion. This is the rms force that the harmonic constants miss in them, as a share of the whole, at the first of 100, 300 and 600 K where it passes 40%. The test's supercell is smaller than the phonons', and has harmonic constants of its own. A large share need not shift an element's mean frequency much.

| T (K) | All atoms of F1 | Sr | Sn | Te | Pb |
| --- | --- | --- | --- | --- | --- |
| 300 | 40% | 23% | 48% | 37% | 46% |
| 600 | 54% | 36% | 59% | 51% | 69% |

The motion is harmonic, so the peaks are symmetric. These values have no error bar of their own. With the force constants interpolated between the supercell's own wave vectors, F1 has imaginary modes down to 0.21i THz, which are left out of any sum that meets them. At q = (−1/18, −2/9, 1/9) in the conventional cell's reciprocal axes, interpolation gives 0.21i THz, and a supercell that holds that wave vector gives 0.26 THz. So that mode is an artefact of the interpolation. In F1 54% of the rms force at 600 K isn't harmonic, so its values at that temperature and above are rough. For Sn in F1 48% of the rms force isn't harmonic at 300 K, so that element's motion is rough from there. No separate long-range electric term is added to the phonons, so the splitting of longitudinal from transverse optical modes is missing at Γ and rough near it.
